# Adsorption of small molecules: Sr6Ti3Ge2RuO18, polymorph F1

The nominal charges in Sr6Ti3Ge2RuO18 are Sr +2, Ti +4, Ge +4, Ru +4 and O -2.

## Set-up

The slabs are cut from F1-2, the ordering of polymorph F1 that stands for the most weight at 300 K, 48%. Its indices are those of the surface energies.

The adsorption energy is E = E_both − E_slab − E_molecule, which is negative where the molecule binds. It bears on how the crystal takes to air, and on its use as a sensor or a catalyst.

The face is (001), on its best cut. It is the upper side of the (001) slab, whose other side differs and isn't searched. It is in a slab of 120 atoms whose surface cell is 9.47 by 9.47 Å at 119.9°, with one molecule in it. The sites are searched in PET-MAD, an open machine-learned potential trained on r²SCAN, with the D3 dispersion correction added. In each try the molecule is turned at random, lowered at a random place until it touches, and relaxed together with 18 of the slab's atoms. Those over 4 Å under the top are held. So are the magnetic atoms and their nearest neighbours, out to 1.15 times each one's shortest distance, where PET-OMat had relaxed them, since PET-MAD has no spin. Any binding to them is therefore unsure, in either direction. Water is also started split, as OH and H. A molecule counts as split if its own bonds have changed. After each try the molecule is taken away and the face relaxed again. If that lies over 0.05 eV under the clean face, the molecule has also set off a change of the face, and E_slab is the changed face's energy. A try doesn't count if it gains over 6 eV, if it only swaps an H with the slab, or if the molecule or a piece of it ends over 4.5 Å from the slab.

## The search

PET-MAD returned −955.5258 eV for the clean slab, and the following for the molecules alone.

| Molecule | Energy (eV) | Bonds (Å) |
| --- | --- | --- |
| H₂O | −15.3019 | O–H 0.96, O–H 0.96 |
| CO₂ | −24.7570 | C–O 1.16, C–O 1.16 |
| CO | −16.0395 | O–C 1.13 |
| NH₃ | −20.7768 | N–H 1.01, N–H 1.01, N–H 1.01 |

### H₂O

The contacts are the shortest distance from each of the molecule's elements to the slab, and name the molecule's atom first. The height is its mean above the face's outermost atom.

| Started | Ended | Energy (eV) | E_slab (eV) | Adsorption energy (eV) | Its bonds (Å) | Closest contacts (Å) | Height (Å) | Face's largest move (Å) | Counts |
| --- | --- | --- | --- | --- | --- | --- | --- | --- | --- |
| split | split | −972.7258 | −955.8837 | −1.540 | O–H 0.96 | H–O 0.97, O–Ru 2.05 | 0.45 | 1.83 | yes |
| whole | whole | −971.8830 | −955.5258 | −1.055 | O–H 0.98, O–H 0.99 | H–O 1.73, O–Sr 2.58 | −0.13 | 0.12 | yes |
| whole | whole | −971.8827 | −955.5258 | −1.055 | O–H 0.98, O–H 0.99 | H–O 1.75, O–Sr 2.58 | −0.13 | 0.12 | yes |
| whole | whole | −971.8184 | −955.5258 | −0.991 | O–H 0.96, O–H 1.01 | H–O 1.60, O–Sr 2.57 | 0.26 | 0.10 | yes |
| whole | whole | −971.8181 | −955.5258 | −0.990 | O–H 0.96, O–H 1.01 | H–O 1.60, O–Sr 2.58 | 0.25 | 0.10 | yes |
| split | whole | −971.7556 | −955.5258 | −0.928 | O–H 0.98, O–H 0.99 | H–O 1.70, O–Sr 2.56 | 0.11 | 0.15 | yes |
| whole | whole | −971.7551 | −955.5258 | −0.927 | O–H 0.96, O–H 1.01 | H–O 1.60, O–O 2.55 | 0.47 | 0.16 | yes |
| whole | whole | −971.7441 | −955.5258 | −0.916 | O–H 0.96, O–H 1.02 | H–O 1.54, O–O 2.54 | 0.45 | 0.11 | yes |
| whole | whole | −971.7408 | −955.5258 | −0.913 | O–H 0.96, O–H 1.02 | H–O 1.55, O–O 2.55 | 0.43 | 0.12 | yes |
| split | whole | −971.7402 | −955.5258 | −0.912 | O–H 0.96, O–H 1.02 | H–O 1.56, O–Sr 2.55 | 0.44 | 0.10 | yes |
| whole | whole | −971.7167 | −955.5258 | −0.889 | O–H 0.97, O–H 0.99 | H–O 1.65, O–O 2.60 | 0.04 | 0.18 | yes |
| whole | whole | −971.7010 | −955.5258 | −0.873 | O–H 0.96, O–H 1.02 | H–O 1.56, O–O 2.54 | 0.51 | 0.13 | yes |
| split | whole | −971.6749 | −955.5258 | −0.847 | O–H 0.96, O–H 1.01 | H–O 1.60, O–O 2.56 | 0.49 | 0.16 | yes |
| whole | whole | −971.6747 | −955.5258 | −0.847 | O–H 0.96, O–H 1.01 | H–O 1.59, O–O 2.56 | 0.47 | 0.17 | yes |
| split | whole | −971.6743 | −955.5258 | −0.847 | O–H 0.96, O–H 1.01 | H–O 1.59, O–O 2.55 | 0.50 | 0.16 | yes |
| split | whole | −971.6337 | −955.5258 | −0.806 | O–H 0.96, O–H 1.01 | H–O 1.58, O–O 2.55 | 0.57 | 0.23 | yes |
| whole | whole | −971.6330 | −955.5258 | −0.805 | O–H 0.97, O–H 0.99 | H–O 1.76, O–Sr 2.60 | 0.24 | 0.15 | yes |
| whole | whole | −971.4215 | −955.5258 | −0.594 | O–H 0.96, O–H 0.96 | H–O 2.30, O–Sr 2.60 | 1.48 | 0.11 | yes |
| split | whole | −971.3911 | −955.5258 | −0.563 | O–H 0.96, O–H 0.97 | H–O 2.38, O–Sr 2.67 | 1.06 | 0.13 | yes, though still falling |
| whole | whole | −970.9707 | −955.5258 | −0.143 | O–H 0.96, O–H 0.96 | H–O 2.09, O–O 2.99 | 2.14 | 0.03 | yes |
| split | split | −970.9590 | −955.5258 | −0.131 | O–H 0.95 | H–O 0.96, O–Sr 2.19 | 1.05 | 1.08 | yes |
| whole | whole | −970.9430 | −955.5258 | −0.115 | O–H 0.96, O–H 0.96 | H–Ru 2.81, O–O 3.53 | 2.74 | 0.03 | yes |
| split | split | −970.7648 | −955.5258 | 0.063 | O–H 1.03 | H–O 0.96, O–O 1.47 | −0.87 | 0.32 | yes |
| split | split | −969.6459 | −955.8836 | 1.540 | O–H 0.96 | H–Ru 1.65, O–O 2.31 | 0.50 | 1.97 | yes |
| split | split | −969.0353 | −955.5258 | 1.792 | O–H 0.98 | H–O 0.98, O–O 1.46 | 0.21 | 0.23 | yes |
| split | split | −968.7809 | −955.5258 | 2.047 | O–H 0.95 | H–O 0.98, O–Sr 2.23 | 1.61 | 0.81 | yes |
| split | split | −966.8184 | −955.5258 | 4.009 | O–H 0.98 | O–O 1.48, H–O 1.91 | 0.08 | 0.41 | yes, though still falling |
| split | split | −965.1423 | −955.5258 | 5.685 | O–H 0.99 | O–O 1.89, H–O 2.16 | 0.92 | 0.17 | yes, though still falling |

### CO₂

| Started | Ended | Energy (eV) | E_slab (eV) | Adsorption energy (eV) | Its bonds (Å) | Closest contacts (Å) | Height (Å) | Face's largest move (Å) | Counts |
| --- | --- | --- | --- | --- | --- | --- | --- | --- | --- |
| whole | whole | −981.7154 | −955.5258 | −1.433 | C–O 1.24, C–O 1.25 | C–O 1.41, O–O 2.25 | 0.27 | 0.32 | yes |
| whole | whole | −981.7151 | −955.5258 | −1.432 | C–O 1.24, C–O 1.25 | C–O 1.42, O–O 2.24 | 0.23 | 0.26 | yes |
| whole | whole | −981.7148 | −955.5258 | −1.432 | C–O 1.24, C–O 1.25 | C–O 1.41, O–O 2.24 | 0.22 | 0.26 | yes |
| whole | whole | −981.6531 | −955.5258 | −1.370 | C–O 1.24, C–O 1.25 | C–O 1.41, O–O 2.24 | 0.21 | 0.30 | yes |
| whole | whole | −981.1438 | −955.5258 | −0.861 | C–O 1.16, C–O 1.16 | C–O 2.62, O–Sr 2.78 | 0.73 | 0.04 | yes |
| whole | whole | −981.1437 | −955.5258 | −0.861 | C–O 1.16, C–O 1.16 | C–O 2.63, O–Sr 2.78 | 0.74 | 0.04 | yes |
| whole | whole | −981.1436 | −955.5258 | −0.861 | C–O 1.16, C–O 1.16 | C–O 2.63, O–Sr 2.78 | 0.74 | 0.04 | yes |
| whole | whole | −981.0602 | −955.5258 | −0.777 | C–O 1.16, C–O 1.16 | C–O 2.45, O–Sr 2.73 | 0.85 | 0.07 | yes |
| whole | whole | −981.0136 | −955.5258 | −0.731 | C–O 1.16, C–O 1.16 | O–Sr 2.75, C–O 2.85 | 0.99 | 0.08 | yes |
| whole | whole | −980.9051 | −955.5258 | −0.622 | C–O 1.15, C–O 1.17 | O–Sr 2.73, C–O 2.93 | 1.74 | 0.06 | yes |
| whole | whole | −980.8420 | −955.5258 | −0.559 | C–O 1.16, C–O 1.16 | O–Sr 2.70, C–Sr 3.77 | 2.02 | 0.05 | yes |
| whole | whole | −980.8199 | −955.5258 | −0.537 | C–O 1.16, C–O 1.16 | O–Sr 2.77, C–O 2.90 | 1.74 | 0.11 | yes |
| whole | whole | −980.8050 | −955.5258 | −0.522 | C–O 1.15, C–O 1.16 | O–Sr 2.71, C–O 2.83 | 2.10 | 0.07 | yes |
| whole | whole | −980.6683 | −955.5258 | −0.386 | C–O 1.16, C–O 1.16 | C–O 3.22, O–O 3.23 | 2.73 | 0.04 | yes |

### CO

| Started | Ended | Energy (eV) | E_slab (eV) | Adsorption energy (eV) | Its bonds (Å) | Closest contacts (Å) | Height (Å) | Face's largest move (Å) | Counts |
| --- | --- | --- | --- | --- | --- | --- | --- | --- | --- |
| whole | whole | −972.0606 | −955.5258 | −0.495 | O–C 1.13 | C–O 2.38, O–O 2.84 | 0.56 | 0.06 | yes |
| whole | whole | −972.0492 | −955.5258 | −0.484 | O–C 1.13 | C–O 2.66, O–O 2.98 | 0.73 | 0.04 | yes |
| whole | whole | −972.0169 | −955.5258 | −0.452 | O–C 1.13 | C–Sr 2.93, O–O 3.62 | 1.40 | 0.03 | yes |
| whole | whole | −971.9993 | −955.5258 | −0.434 | O–C 1.12 | C–Sr 2.95, O–Sr 4.05 | 1.72 | 0.02 | yes |
| whole | whole | −971.9990 | −955.5258 | −0.434 | O–C 1.12 | C–O 2.84, O–O 3.22 | 0.89 | 0.03 | yes |
| whole | whole | −971.9859 | −955.5258 | −0.421 | O–C 1.13 | C–O 2.63, O–O 2.96 | 0.90 | 0.06 | yes |
| whole | whole | −971.9803 | −955.5258 | −0.415 | O–C 1.13 | C–O 2.51, O–O 2.95 | 0.96 | 0.05 | yes |
| whole | whole | −971.9648 | −955.5258 | −0.400 | O–C 1.14 | C–O 2.31, O–O 2.79 | 0.82 | 0.11 | yes |
| whole | whole | −971.9640 | −955.5258 | −0.399 | O–C 1.13 | C–O 2.37, O–O 2.83 | 0.80 | 0.08 | yes |
| whole | whole | −971.9221 | −955.5258 | −0.357 | O–C 1.13 | C–O 2.69, O–Sr 3.01 | 0.88 | 0.09 | yes |
| whole | whole | −971.7839 | −955.5258 | −0.219 | O–C 1.13 | O–Sr 2.84, C–Sr 3.85 | 1.64 | 0.03 | yes |
| whole | whole | −971.7230 | −955.5258 | −0.158 | O–C 1.13 | C–Ru 3.15, O–O 3.29 | 2.69 | 0.03 | yes |
| whole | whole | −971.7145 | −955.5258 | −0.149 | O–C 1.13 | C–O 3.00, O–O 3.29 | 2.35 | 0.02 | yes |
| whole | whole | −971.6885 | −955.5258 | −0.123 | O–C 1.13 | O–O 3.24, C–Sr 3.77 | 1.67 | 0.02 | yes |

### NH₃

| Started | Ended | Energy (eV) | E_slab (eV) | Adsorption energy (eV) | Its bonds (Å) | Closest contacts (Å) | Height (Å) | Face's largest move (Å) | Counts |
| --- | --- | --- | --- | --- | --- | --- | --- | --- | --- |
| whole | whole | −977.2409 | −955.5258 | −0.938 | N–H 1.01, N–H 1.01, N–H 1.03 | H–O 1.92, N–Sr 2.66 | 0.64 | 0.09 | yes |
| whole | whole | −977.2170 | −955.5258 | −0.914 | N–H 1.01, N–H 1.02, N–H 1.02 | H–O 2.38, N–Sr 2.67 | 0.68 | 0.09 | yes |
| whole | whole | −977.1831 | −955.5258 | −0.881 | N–H 1.01, N–H 1.01, N–H 1.03 | H–O 1.86, N–Sr 2.67 | 0.92 | 0.08 | yes |
| whole | whole | −977.1797 | −955.5258 | −0.877 | N–H 1.01, N–H 1.01, N–H 1.03 | H–O 1.88, N–Sr 2.66 | 0.94 | 0.08 | yes |
| whole | whole | −977.1579 | −955.5258 | −0.855 | N–H 1.01, N–H 1.01, N–H 1.03 | H–O 1.97, N–Sr 2.70 | 0.92 | 0.11 | yes |
| whole | whole | −977.1366 | −955.5258 | −0.834 | N–H 1.01, N–H 1.01, N–H 1.03 | H–O 1.87, N–Sr 2.66 | 0.90 | 0.08 | yes |
| whole | whole | −977.1175 | −955.5258 | −0.815 | N–H 1.01, N–H 1.01, N–H 1.02 | H–O 2.41, N–Sr 2.64 | 0.85 | 0.11 | yes |
| whole | whole | −977.1151 | −955.5258 | −0.812 | N–H 1.01, N–H 1.01, N–H 1.03 | H–O 1.91, N–Sr 2.66 | 0.86 | 0.08 | yes |
| whole | whole | −977.0999 | −955.5258 | −0.797 | N–H 1.01, N–H 1.01, N–H 1.02 | H–O 2.27, N–Sr 2.67 | 1.03 | 0.06 | yes |
| whole | whole | −977.0345 | −955.5258 | −0.732 | N–H 1.01, N–H 1.01, N–H 1.03 | H–O 1.92, N–Sr 2.71 | 0.80 | 0.17 | yes |
| whole | whole | −976.8080 | −955.5258 | −0.505 | N–H 1.01, N–H 1.01, N–H 1.02 | H–O 1.86, N–O 2.87 | 0.75 | 0.05 | yes |
| whole | whole | −976.7840 | −955.5258 | −0.481 | N–H 1.01, N–H 1.01, N–H 1.02 | H–O 1.85, N–O 2.86 | 0.87 | 0.06 | yes |
| whole | whole | −976.4132 | −955.5258 | −0.111 | N–H 1.01, N–H 1.01, N–H 1.01 | H–O 2.66, N–O 3.24 | 2.96 | 0.02 | yes |
| whole | whole | −976.4091 | −955.5258 | −0.106 | N–H 1.01, N–H 1.01, N–H 1.01 | H–O 2.65, N–O 3.39 | 2.59 | 0.02 | yes |

For the most strongly bound try, H₂O, split, E = −972.7258 − (−955.8837) − (−15.3019) = −1.540 eV. The whole search took 16 minutes on a machine with 60 CPU cores.

## Result

| Molecule | PET-MAD (eV) | Closest contacts (Å) |
| --- | --- | --- |
| H₂O, split | −1.54 | H–O 0.97, O–Ru 2.05 |
| CO₂ | −1.43 | C–O 1.41, O–O 2.25 |
| H₂O | −1.06 | H–O 1.73, O–Sr 2.58 |
| NH₃ | −0.94 | H–O 1.92, N–Sr 2.66 |
| CO | −0.50 | C–O 2.38, O–O 2.84 |

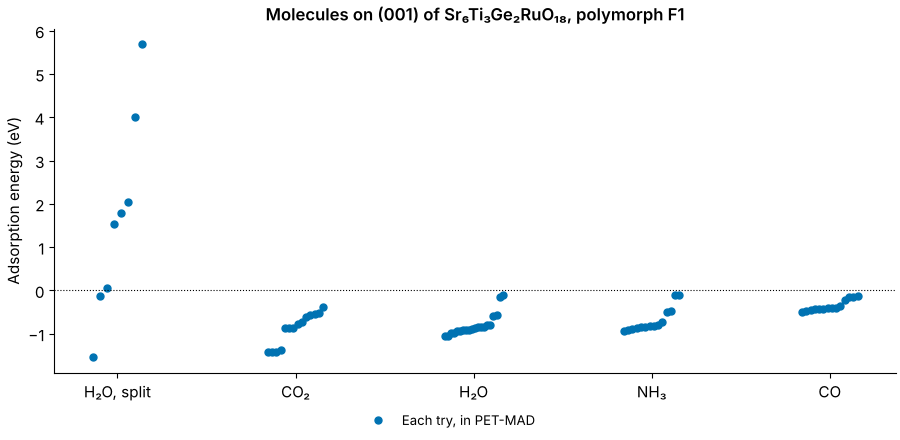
The adsorption energy at the end of each try that counts. Below zero the molecule is bound.

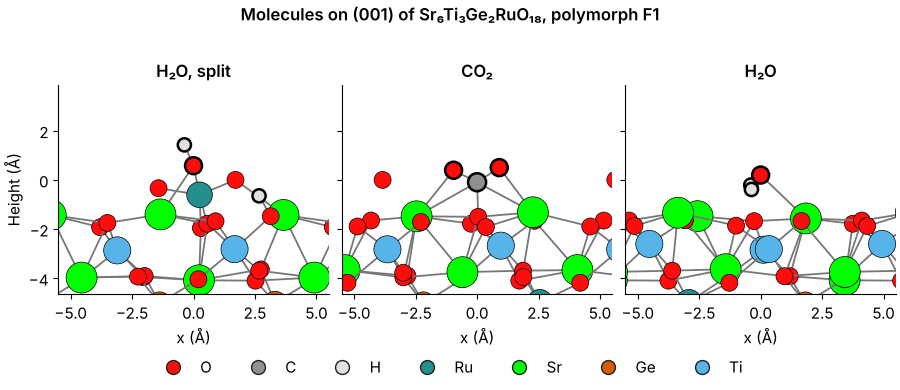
The geometries of the most strongly bound molecules in PET-MAD, seen along y, with a slice of the slab 7.2 Å deep. The molecule's atoms have heavy outlines and are drawn in front, and heights are from the face's outermost atom, which can lie outside the slice.

## Limits

These are static energies at 0 K for one molecule in each cell, with no zero-point energy or entropy. No barrier to splitting was calculated, and a search from random starts can miss the lowest site. Molecules with a spin, such as O₂, were left out, as PET-MAD has none. Under H₂O, split, an atom of the face moves 1.8 Å. No try has a value in DFT, so these have no error bar.

## Warnings and later runs

These are from the report's output for this calculation, and apply here too.

PET-MAD usually overbinds CO₂. On other faces, DFT bound it more weakly in 95% of 257 checks, by a median of 0.15 eV, or 28%.
